# Field gradients at the nuclei: SrNb5Pt3, polymorph F1

SrNb5Pt3 is treated as an alloy, with no charges.

A nucleus with a spin above 1/2 isn't spherical, so its energy depends on its direction in the gradient of the electric field at its site. That gradient is a traceless tensor, zero at a cubic site, and comes mostly from the atom's own p and d electrons close to the nucleus. It is therefore a sensitive mark of how a site is bonded. Its principal values are ordered so that |Vxx| ≤ |Vyy| ≤ |Vzz|, and it is described by Vzz and the asymmetry η = |Vxx − Vyy|/|Vzz|. The sign of Vzz means little where η is near 1.

VASP finds the tensor from the all-electron density that the PAW method rebuilds inside each atom. The structures are held as they were relaxed in r²SCAN+rVV10, and the dispersion term, which hardly touches the density, is left out here. Each run is made in r²SCAN and again in LAK, a meta-GGA of another design, and the difference is the error bar. Each functional has its own zero of total energy, so the two energies can't be compared. The bar shows how far a value hangs on the functional, and leaves out the error of the structure, vibrations and spin–orbit coupling. Like atoms' values are averaged. A gradient under 0.005×10²¹ V/m² is within the numerical noise, and gets no η or coupling.

The coupling C_Q = eQVzz/h sets the levels of H = h C_Q [3Iz² − I(I + 1) + η(Ix² − Iy²)]/(4I(2I − 1)), whose transitions in no magnetic field are the lines of quadrupole resonance. Nuclear constants, which are inputs: ⁸⁷Sr, spin 9/2, Q = 305 mb; ⁹³Nb, spin 9/2, Q = -320 mb.

Ordering of polymorph F1: F1-1, P1, 36 atoms, standing for orderings with 100% of the polymorph's weight at 300 K. Taken as metals: SrNb5Pt3, Nb3Pt, NbPt, Sr3Pt2.

For reference, Nb3Pt, NbPt and Sr3Pt2 are relaxed in the same way and put through the same calculation. They made up the lowest mixture of competing phases at 0 K in the learned potential of the structure search. DFT may favour another mixture, so a sample that split could hold other phases, with other spectra.

Values at Pt are in VASP's tables but aren't used, since they hang on shells that this calculation treats poorly.

## SrNb5Pt3, polymorph F1, ordering F1-1

Within 0.02 Å its space group is P1, and its cell of 36 atoms has these vectors in Å, which fix x, y and z: a₁ = (6.4308, 0.0000, 0.0005); a₂ = (0.0001, 6.6876, -0.0001); a₃ = (1.6071, 1.6721, 15.6036). Each atom's number in VASP's tables for this cell (a supercell has its own), its site and its fractional coordinates are:

```
  1 Sr1   0.77431 0.27682 0.89049
  2 Sr2   0.27877 0.27728 0.89030
  3 Sr3   0.77686 0.77720 0.89031
  4 Sr4   0.27626 0.77666 0.89002
  5 Nb1   0.12037 0.11442 0.54178
  6 Nb2   0.83692 0.33616 0.64738
  7 Nb3   0.21912 0.21621 0.13454
  8 Nb4   0.93987 0.44152 0.23607
  9 Nb5   0.17811 0.16720 0.32972
 10 Nb6   0.60672 0.11441 0.54183
 11 Nb7   0.33596 0.33888 0.65270
 12 Nb8   0.71184 0.21605 0.13430
 13 Nb9   0.65477 0.16719 0.32968
 14 Nb10  0.38903 0.38923 0.43995
 15 Nb11  0.11200 0.61517 0.53694
 16 Nb12  0.83749 0.83956 0.64659
 17 Nb13  0.20988 0.71795 0.12634
 18 Nb14  0.93989 0.93981 0.23604
 19 Nb15  0.15063 0.66478 0.33970
 20 Nb16  0.61761 0.61527 0.53698
 21 Nb17  0.33576 0.83425 0.65202
 22 Nb18  0.72486 0.71822 0.12620
 23 Nb19  0.67748 0.66481 0.33968
 24 Nb20  0.38900 0.89011 0.43988
 25 Pt1   0.06232 0.06438 0.73872
 26 Pt2   0.98938 0.47516 0.03900
 27 Pt3   0.88889 0.35894 0.44020
 28 Pt4   0.56624 0.06317 0.73890
 29 Pt5   0.48860 0.49193 0.04105
 30 Pt6   0.43987 0.47702 0.23654
 31 Pt7   0.05700 0.56573 0.73784
 32 Pt8   0.99007 0.00445 0.03907
 33 Pt9   0.88894 0.92048 0.44021
 34 Pt10  0.57177 0.56696 0.73799
 35 Pt11  0.48821 0.98693 0.04118
 36 Pt12  0.43977 0.90417 0.23650
```

| Site | Atoms in the cell | Neighbours (within 1.2 times either atom's nearest, as they are or scaled by covalent radii, with no atom but hydrogen between; a cation among anions lists only those) |
| --- | --- | --- |
| Sr1 | 1 | 4 Sr at 3.19–3.35 Å; 8 Pt at 3.24–3.32 Å; 2 Nb at 3.79–3.80 Å |
| Sr2 | 1 | 4 Sr at 3.19–3.35 Å; 8 Pt at 3.24–3.35 Å; 2 Nb at 3.71–3.81 Å |
| Sr3 | 1 | 4 Sr at 3.21–3.35 Å; 8 Pt at 3.29–3.33 Å; 2 Nb at 3.68–3.80 Å |
| Sr4 | 1 | 4 Sr at 3.21–3.35 Å; 8 Pt at 3.30–3.34 Å; 2 Nb at 3.69–3.71 Å |
| Nb1 | 1 | 2 Pt at 2.72 Å; 9 Nb at 2.78–3.31 Å; 1 Pt at 3.07 Å |
| Nb2 | 1 | 4 Pt at 2.70–2.72 Å; 8 Nb at 2.86–3.37 Å; 1 Pt at 3.24 Å; 1 Sr at 3.79 Å |
| Nb3 | 1 | 6 Pt at 2.71–2.95 Å; 7 Nb at 2.83–3.35 Å; 1 Sr at 3.81 Å |
| Nb4 | 1 | 8 Nb at 2.78–2.85 Å; 4 Pt at 3.08–3.22 Å |
| Nb5 | 1 | 7 Nb at 2.79–3.31 Å; 4 Pt at 2.82–2.85 Å |
| Nb6 | 1 | 2 Pt at 2.72 Å; 9 Nb at 2.78–3.31 Å; 1 Pt at 3.08 Å |
| Nb7 | 1 | 4 Pt at 2.70–2.71 Å; 9 Nb at 2.88–3.38 Å; 1 Sr at 3.71 Å |
| Nb8 | 1 | 6 Pt at 2.71–2.95 Å; 7 Nb at 2.83–3.35 Å; 1 Sr at 3.80 Å |
| Nb9 | 1 | 7 Nb at 2.79–3.31 Å; 4 Pt at 2.82–2.85 Å |
| Nb10 | 1 | 8 Nb at 2.78–2.85 Å; 3 Pt at 3.18–3.22 Å; 2 Nb at 3.32–3.34 Å |
| Nb11 | 1 | 9 Nb at 2.78–3.25 Å; 3 Pt at 2.89–3.13 Å |
| Nb12 | 1 | 4 Pt at 2.69–2.71 Å; 8 Nb at 2.86–3.37 Å; 1 Pt at 3.23 Å; 1 Sr at 3.80 Å |
| Nb13 | 1 | 6 Pt at 2.69–2.78 Å; 7 Nb at 2.85–3.35 Å; 1 Sr at 3.69 Å |
| Nb14 | 1 | 8 Nb at 2.78–2.85 Å; 4 Pt at 3.08–3.22 Å |
| Nb15 | 1 | 4 Pt at 2.74–2.88 Å; 7 Nb at 2.78–3.33 Å |
| Nb16 | 1 | 9 Nb at 2.78–3.25 Å; 3 Pt at 2.89–3.14 Å |
| Nb17 | 1 | 4 Pt at 2.69–2.70 Å; 9 Nb at 2.87–3.38 Å; 1 Sr at 3.71 Å |
| Nb18 | 1 | 6 Pt at 2.69–2.78 Å; 7 Nb at 2.85–3.35 Å; 1 Sr at 3.68 Å |
| Nb19 | 1 | 4 Pt at 2.74–2.88 Å; 7 Nb at 2.78–3.33 Å |
| Nb20 | 1 | 8 Nb at 2.78–2.85 Å; 3 Pt at 3.18–3.22 Å; 2 Nb at 3.31–3.34 Å |
| Pt1 | 1 | 4 Nb at 2.70–2.71 Å; 1 Nb at 3.07 Å; 1 Pt at 3.19 Å; 4 Sr at 3.30–3.33 Å |
| Pt2 | 1 | 4 Nb at 2.71–2.72 Å; 1 Nb at 3.08 Å; 3 Pt at 3.15–3.22 Å; 4 Sr at 3.24–3.33 Å |
| Pt3 | 1 | 12 Nb at 2.72–3.24 Å; 1 Pt at 2.93 Å |
| Pt4 | 1 | 4 Nb at 2.70–2.72 Å; 1 Nb at 3.08 Å; 1 Pt at 3.19 Å; 4 Sr at 3.30–3.32 Å |
| Pt5 | 1 | 4 Nb at 2.69–2.74 Å; 3 Pt at 3.06–3.22 Å; 4 Sr at 3.30–3.30 Å |
| Pt6 | 1 | 11 Nb at 2.74–3.22 Å; 2 Pt at 2.86–3.06 Å |
| Pt7 | 1 | 4 Nb at 2.69 Å; 1 Pt at 3.12 Å; 1 Nb at 3.13 Å; 4 Sr at 3.30–3.35 Å |
| Pt8 | 1 | 5 Nb at 2.71–3.08 Å; 3 Pt at 3.15–3.23 Å; 4 Sr at 3.24–3.33 Å |
| Pt9 | 1 | 12 Nb at 2.72–3.23 Å; 1 Pt at 2.93 Å |
| Pt10 | 1 | 4 Nb at 2.69–2.70 Å; 1 Pt at 3.12 Å; 1 Nb at 3.14 Å; 4 Sr at 3.29–3.34 Å |
| Pt11 | 1 | 4 Nb at 2.69–2.74 Å; 3 Pt at 3.06–3.23 Å; 4 Sr at 3.30–3.31 Å |
| Pt12 | 1 | 11 Nb at 2.74–3.22 Å; 2 Pt at 2.86–3.06 Å |

The main run is in r²SCAN, on a 7×6×3 mesh of k-points. Its settings, its last cycles and its gradients are:

```
ENCUT = 600
LASPH = True
EDIFF = 7.2e-06
ISMEAR = 0
SIGMA = 0.1
METAGGA = R2SCAN
LEFG = True

       N       E                     dE             d eps       ncg     rms          rms(c)
DAV:  36    -0.123521436260E+04    0.14100E-04   -0.19127E-05 29832   0.121E-02    0.140E-01
DAV:  37    -0.123521434985E+04    0.12746E-04   -0.28589E-05 33024   0.121E-02    0.108E-01
DAV:  38    -0.123521434608E+04    0.37699E-05   -0.26022E-05 30456   0.103E-02
   1 F= -.12352143E+04 E0= -.12351534E+04  d E =-.121865E+00

Electric field gradients (V/A^2)
---------------------------------------------------------------------
 ion       V_xx      V_yy      V_zz      V_xy      V_xz      V_yz
---------------------------------------------------------------------
   1      82.331    43.470  -125.800     0.005    -7.972     0.397
   2      82.449    43.783  -126.232     0.027     8.233    -3.631
   3      84.787    44.910  -129.697    -0.111     0.721    -0.338
   4      85.043    45.056  -130.100     0.050    -0.477     3.683
   5     -23.886    -3.789    27.675     0.168   -38.265    -0.210
   6     -34.210   -21.476    55.686     0.012    -0.366     4.625
   7       9.492   -16.687     7.196     0.198    15.578    -0.054
   8      43.433   -67.445    24.012     0.113    -0.175    -3.976
   9      20.719   -11.851    -8.868     0.043     5.285     0.207
  10     -23.787    -3.041    26.829    -0.093    38.491    -0.257
  11      -8.510   -16.363    24.873     0.127     0.277     1.810
  12       9.358   -16.938     7.580    -0.096   -15.659     0.022
  13      20.692   -12.182    -8.510     0.023    -5.468    -0.136
  14      72.081   -68.642    -3.439    -0.223     0.173    -5.565
  15       1.495   -20.304    18.809    -0.282     5.758     0.156
  16     -33.310   -20.753    54.063     0.056     0.230    -4.750
  17     -10.116   -15.420    25.536     0.256   -10.201     0.221
  18      43.747   -67.612    23.865     0.098     0.050     4.132
  19      16.101   -16.645     0.544     0.062    12.195     0.012
  20       1.555   -19.421    17.866     0.213    -5.697     0.037
  21      -7.699   -15.321    23.020     0.226    -0.167    -1.837
  22     -10.237   -15.714    25.950     0.135    10.010    -0.101
  23      16.164   -16.805     0.641    -0.091   -12.368     0.224
  24      73.263   -68.524    -4.739     0.092    -0.164     5.841
  25     111.682   177.613  -289.294     0.337     7.561     0.879
  26     115.770   114.425  -230.195     1.071     0.209   -30.332
  27     -12.048    22.380   -10.332    -0.291    -0.604   -18.670
  28     113.721   181.079  -294.799     0.967    -8.315     7.330
  29      41.626    92.036  -133.662     0.421     0.268    27.824
  30       2.715   -26.990    24.275     0.074     0.525    32.817
  31      90.469   166.193  -256.662     0.232    31.833    -0.709
  32     116.311   113.227  -229.538     0.796     3.167    29.381
  33      -9.012    22.206   -13.194     0.282    -0.104    19.011
  34      92.279   169.891  -262.170     0.175   -30.465    -7.282
  35      43.154    91.271  -134.425    -0.003    -1.903   -28.076
  36       2.974   -26.983    24.008     0.505    -0.311   -32.928
```

For an error bar it is repeated in LAK, on a 7×6×3 mesh of k-points. Its settings, its last cycles and its gradients are:

```
ENCUT = 600
LASPH = True
EDIFF = 7.2e-06
ISMEAR = 0
SIGMA = 0.1
METAGGA = LAK
LEFG = True

       N       E                     dE             d eps       ncg     rms          rms(c)
DAV:  32     0.970146592365E+03   -0.78886E-06   -0.33440E-04 46736   0.443E-02    0.356E-01
DAV:  33     0.970146555540E+03   -0.36825E-04   -0.69437E-05 45352   0.203E-02    0.309E-01
DAV:  34     0.970146551176E+03   -0.43644E-05   -0.38894E-06 23928   0.815E-03
   1 F= 0.97014655E+03 E0= 0.97020636E+03  d E =-.119613E+00

Electric field gradients (V/A^2)
---------------------------------------------------------------------
 ion       V_xx      V_yy      V_zz      V_xy      V_xz      V_yz
---------------------------------------------------------------------
   1      76.235    39.107  -115.341    -0.014    -8.437     0.654
   2      76.261    39.281  -115.542     0.021     8.743    -3.550
   3      78.508    41.013  -119.521    -0.069     0.441    -0.576
   4      78.638    41.052  -119.690     0.017    -0.161     3.595
   5     -23.952    -4.439    28.391     0.145   -40.346    -0.293
   6     -35.190   -22.707    57.897    -0.058    -0.301     4.859
   7       8.866   -17.480     8.614     0.174    15.277    -0.081
   8      44.190   -67.835    23.645     0.078    -0.150    -4.151
   9      21.002   -12.824    -8.178    -0.035     8.086     0.240
  10     -23.929    -3.401    27.330    -0.104    40.654    -0.286
  11      -9.552   -18.836    28.387     0.034     0.293     2.177
  12       8.614   -17.726     9.112    -0.139   -15.406     0.116
  13      20.991   -13.253    -7.738    -0.014    -8.214    -0.109
  14      72.709   -70.372    -2.337    -0.272     0.267    -6.349
  15       2.049   -22.360    20.311    -0.313     5.096     0.237
  16     -34.334   -22.000    56.334     0.034     0.195    -4.994
  17      -9.784   -16.084    25.868     0.245   -12.050     0.166
  18      44.550   -68.059    23.509     0.087     0.090     4.382
  19      17.440   -19.251     1.812    -0.011    15.058     0.019
  20       1.999   -21.304    19.305     0.147    -5.023     0.083
  21      -8.649   -17.738    26.387     0.119    -0.126    -2.182
  22     -10.005   -16.449    26.453     0.093    11.852    -0.044
  23      17.653   -19.559     1.906    -0.138   -15.179     0.253
  24      73.934   -70.310    -3.624     0.024    -0.084     6.703
  25     122.208   189.593  -311.801     0.268     8.690     0.818
  26     128.110   120.135  -248.245     0.811     0.480   -33.883
  27     -16.096    26.153   -10.057    -0.371    -0.882   -18.339
  28     123.807   193.708  -317.515     0.771    -9.456     8.147
  29      44.311    96.257  -140.568     0.569     0.220    31.635
  30      -3.516   -23.021    26.537    -0.192     0.532    40.743
  31     100.173   178.799  -278.973    -0.022    37.081    -0.572
  32     128.983   118.897  -247.881     0.535     3.668    33.147
  33     -13.059    26.108   -13.049     0.218    -0.320    18.824
  34     101.385   183.401  -284.786     0.036   -35.663    -8.110
  35      46.247    95.344  -141.591    -0.135    -2.129   -31.900
  36      -3.508   -22.953    26.461     0.199    -0.293   -40.644
```

At Sr4, atom 4 of the table, the tensor's principal values are 45.13, 85.04 and -130.18 V/Å². As 1 V/Å² is 10²⁰ V/m², Vzz = -13.018×10²¹ V/m², and η = |4.513 − (8.504)|/13.018 = 0.31. Its coupling is C_Q = eQVzz/h = 0.02418 × (305) × (-13.018) = -96.005 MHz.

| Site | Atoms | Vzz (10²¹ V/m²) | η |
| --- | --- | --- | --- |
| Sr1 | 1 | -12.611 ± 1.039 | 0.31 ± 0.01 |
| Sr2 | 1 | -12.663 ± 1.061 | 0.31 ± 0.01 |
| Sr3 | 1 | -12.970 ± 1.018 | 0.31 ± 0.01 |
| Sr4 | 1 | -13.018 ± 1.041 | 0.31 ± 0.01 |
| Nb1 | 1 | +4.804 ± 0.228 | 0.84 ± 0.02 |
| Nb2 | 1 | +5.596 ± 0.223 | 0.22 ± 0.01 |
| Nb3 | 1 | +2.396 ± 0.005 | 0.39 ± 0.06 |
| Nb4 | 1 | -6.762 ± 0.041 | 0.28 ± 0.01 |
| Nb5 | 1 | +2.163 ± 0.146 | 0.10 ± 0.02 |
| Nb6 | 1 | +4.759 ± 0.217 | 0.87 ± 0.01 |
| Nb7 | 1 | +2.495 ± 0.353 | 0.32 ± 0.01 |
| Nb8 | 1 | +2.415 ± 0.012 | 0.40 ± 0.06 |
| Nb9 | 1 | +2.168 ± 0.149 | 0.12 ± 0.02 |
| Nb10 | 1 | +7.208 ± 0.063 | 0.92 ± 0.03 |
| Nb11 | 1 | +2.055 ± 0.182 | 0.98 ± 0.04 |
| Nb12 | 1 | +5.436 ± 0.229 | 0.23 ± 0.01 |
| Nb13 | 1 | +2.825 ± 0.131 | 0.09 ± <0.01 |
| Nb14 | 1 | -6.780 ± 0.047 | 0.29 ± 0.01 |
| Nb15 | 1 | +2.279 ± 0.380 | 0.46 ± 0.01 |
| Nb16 | 1 | +1.966 ± 0.165 | 0.98 ± 0.04 |
| Nb17 | 1 | +2.311 ± 0.339 | 0.33 ± 0.01 |
| Nb18 | 1 | +2.853 ± 0.143 | 0.10 ± <0.01 |
| Nb19 | 1 | +2.301 ± 0.388 | 0.46 ± 0.01 |
| Nb20 | 1 | +7.326 ± 0.067 | 0.89 ± 0.03 |

| Site | Nucleus | C_Q (MHz) | Lines with no applied or hyperfine field (MHz) |
| --- | --- | --- | --- |
| Sr1 | ⁸⁷Sr | -93.0 ± 7.7 | 6.3, 7.2, 11.4, 15.4 |
| Sr2 | ⁸⁷Sr | -93.4 ± 7.8 | 6.3, 7.3, 11.5, 15.4 |
| Sr3 | ⁸⁷Sr | -95.7 ± 7.5 | 6.5, 7.4, 11.7, 15.8 |
| Sr4 | ⁸⁷Sr | -96.0 ± 7.7 | 6.5, 7.5, 11.8, 15.9 |
| Nb1 | ⁹³Nb | -37.2 ± 1.8 | 5.0, 3.4, 4.0, 5.8 |
| Nb2 | ⁹³Nb | -43.3 ± 1.7 | 2.5, 3.4, 5.4, 7.2 |
| Nb3 | ⁹³Nb | -18.54 ± 0.04 | 1.46, 1.43, 2.25, 3.05 |
| Nb4 | ⁹³Nb | +52.3 ± 0.3 | 3.4, 4.1, 6.4, 8.7 |
| Nb5 | ⁹³Nb | -16.74 ± 1.13 | 0.75, 1.38, 2.09, 2.79 |
| Nb6 | ⁹³Nb | -36.8 ± 1.7 | 5.1, 3.5, 4.0, 5.7 |
| Nb7 | ⁹³Nb | -19.31 ± 2.74 | 1.33, 1.50, 2.37, 3.19 |
| Nb8 | ⁹³Nb | -18.69 ± 0.09 | 1.50, 1.44, 2.26, 3.07 |
| Nb9 | ⁹³Nb | -16.78 ± 1.15 | 0.79, 1.37, 2.09, 2.79 |
| Nb10 | ⁹³Nb | -55.8 ± 0.5 | 8.0, 5.4, 5.9, 8.6 |
| Nb11 | ⁹³Nb | -15.90 ± 1.41 | 2.38, 1.62, 1.66, 2.43 |
| Nb12 | ⁹³Nb | -42.1 ± 1.8 | 2.4, 3.3, 5.2, 7.0 |
| Nb13 | ⁹³Nb | -21.86 ± 1.01 | 0.98, 1.80, 2.73, 3.64 |
| Nb14 | ⁹³Nb | +52.5 ± 0.4 | 3.4, 4.1, 6.4, 8.7 |
| Nb15 | ⁹³Nb | -17.63 ± 2.94 | 1.55, 1.36, 2.11, 2.89 |
| Nb16 | ⁹³Nb | -15.21 ± 1.27 | 2.28, 1.55, 1.59, 2.33 |
| Nb17 | ⁹³Nb | -17.88 ± 2.62 | 1.27, 1.39, 2.19, 2.95 |
| Nb18 | ⁹³Nb | -22.08 ± 1.11 | 1.00, 1.82, 2.75, 3.68 |
| Nb19 | ⁹³Nb | -17.80 ± 3.00 | 1.56, 1.38, 2.13, 2.92 |
| Nb20 | ⁹³Nb | -56.7 ± 0.5 | 7.9, 5.4, 6.1, 8.8 |

## Nb3Pt, a competing phase

Within 0.02 Å its space group is Pm-3n, and its cell of 8 atoms has these vectors in Å, which fix x, y and z: a₁ = (5.1574, 0.0000, 0.0000); a₂ = (0.0000, 5.1574, 0.0000); a₃ = (0.0000, 0.0000, 5.1574). Each atom's number in VASP's tables for this cell (a supercell has its own), its site and its fractional coordinates are:

```
  1 Nb1   0.25000 0.00000 0.50000
  2 Nb1   0.75000 0.00000 0.50000
  3 Nb1   0.00000 0.50000 0.25000
  4 Nb1   0.00000 0.50000 0.75000
  5 Nb1   0.50000 0.75000 0.00000
  6 Nb1   0.50000 0.25000 0.00000
  7 Pt1   0.00000 0.00000 0.00000
  8 Pt1   0.50000 0.50000 0.50000
```

| Site | Atoms in the cell | Neighbours (within 1.2 times either atom's nearest, as they are or scaled by covalent radii, with no atom but hydrogen between; a cation among anions lists only those) |
| --- | --- | --- |
| Nb1 | 6 | 2 Nb at 2.58 Å; 4 Pt at 2.88 Å |
| Pt1 | 2 | 12 Nb at 2.88 Å |

The main run is in r²SCAN, on a 8×8×8 mesh of k-points. Its settings, its last cycles and its gradients are:

```
ENCUT = 600
LASPH = True
EDIFF = 1.6e-06
ISMEAR = 0
SIGMA = 0.1
METAGGA = R2SCAN
LEFG = True

       N       E                     dE             d eps       ncg     rms          rms(c)
DAV:   7    -0.263350450150E+03    0.82823E-04   -0.23611E-04  6035   0.819E-02    0.152E-01
DAV:   8    -0.263350459594E+03   -0.94436E-05   -0.44289E-05  5348   0.283E-02    0.608E-02
DAV:   9    -0.263350460190E+03   -0.59556E-06   -0.16367E-06  3491   0.101E-02
   1 F= -.26335046E+03 E0= -.26332266E+03  d E =-.556100E-01

Electric field gradients (V/A^2)
---------------------------------------------------------------------
 ion       V_xx      V_yy      V_zz      V_xy      V_xz      V_yz
---------------------------------------------------------------------
   1      86.861   -43.430   -43.430    -0.000     0.000     0.000
   2      86.861   -43.430   -43.430     0.000     0.000     0.000
   3     -43.430   -43.430    86.861    -0.000     0.000     0.000
   4     -43.430   -43.430    86.861    -0.000     0.000     0.000
   5     -43.430    86.861   -43.430     0.000     0.000    -0.000
   6     -43.430    86.861   -43.430     0.000     0.000     0.000
   7      -0.000     0.000     0.000    -0.000    -0.000     0.000
   8      -0.000    -0.000     0.000    -0.000    -0.000    -0.000
```

For an error bar it is repeated in LAK, on a 8×8×8 mesh of k-points. Its settings, its last cycles and its gradients are:

```
ENCUT = 600
LASPH = True
EDIFF = 1.6e-06
ISMEAR = 0
SIGMA = 0.1
METAGGA = LAK
LEFG = True

       N       E                     dE             d eps       ncg     rms          rms(c)
DAV:   9     0.188095932836E+03   -0.71114E-05   -0.93481E-06  4771   0.172E-02    0.335E-02
DAV:  10     0.188095926097E+03   -0.67394E-05   -0.31059E-06  3476   0.124E-02    0.146E-02
DAV:  11     0.188095927141E+03    0.10442E-05   -0.85018E-07  3220   0.908E-03
   1 F= 0.18809593E+03 E0= 0.18812445E+03  d E =-.570465E-01

Electric field gradients (V/A^2)
---------------------------------------------------------------------
 ion       V_xx      V_yy      V_zz      V_xy      V_xz      V_yz
---------------------------------------------------------------------
   1      90.259   -45.130   -45.130     0.000     0.000     0.000
   2      90.259   -45.130   -45.130     0.000     0.000     0.000
   3     -45.130   -45.130    90.259     0.000    -0.000     0.000
   4     -45.130   -45.130    90.259     0.000    -0.000     0.000
   5     -45.130    90.259   -45.130     0.000     0.000    -0.000
   6     -45.130    90.259   -45.130     0.000     0.000    -0.000
   7      -0.000     0.000     0.000     0.000    -0.000     0.000
   8      -0.000    -0.000     0.000     0.000     0.000    -0.000
```

At Nb1, atom 1 of the table, the tensor's principal values are -43.43, -43.43 and 86.86 V/Å². As 1 V/Å² is 10²⁰ V/m², Vzz = 8.686×10²¹ V/m², and η = |-4.343 − (-4.343)|/8.686 = 0.00. Its coupling is C_Q = eQVzz/h = 0.02418 × (-320) × (8.686) = -67.209 MHz.

| Site | Atoms | Vzz (10²¹ V/m²) | η |
| --- | --- | --- | --- |
| Nb1 | 6 | +8.686 ± 0.340 | 0.00 ± <0.01 |

| Site | Nucleus | C_Q (MHz) | Lines with no applied or hyperfine field (MHz) |
| --- | --- | --- | --- |
| Nb1 | ⁹³Nb | -67.2 ± 2.6 | 2.8, 5.6, 8.4, 11.2 |

## NbPt, a competing phase

Within 0.02 Å its space group is P4/mmm, and its cell of 2 atoms has these vectors in Å, which fix x, y and z: a₁ = (2.7899, 0.0000, 0.0000); a₂ = (0.0000, 2.7899, 0.0000); a₃ = (0.0000, 0.0000, 4.1122). Each atom's number in VASP's tables for this cell (a supercell has its own), its site and its fractional coordinates are:

```
  1 Nb1   0.50000 0.50000 0.50000
  2 Pt1   0.00000 0.00000 0.00000
```

| Site | Atoms in the cell | Neighbours (within 1.2 times either atom's nearest, as they are or scaled by covalent radii, with no atom but hydrogen between; a cation among anions lists only those) |
| --- | --- | --- |
| Nb1 | 1 | 4 Nb at 2.79 Å; 8 Pt at 2.85 Å |
| Pt1 | 1 | 4 Pt at 2.79 Å; 8 Nb at 2.85 Å |

The main run is in r²SCAN, on a 15×15×10 mesh of k-points. Its settings, its last cycles and its gradients are:

```
ENCUT = 600
LASPH = True
EDIFF = 4e-07
ISMEAR = 0
SIGMA = 0.1
METAGGA = R2SCAN
LEFG = True

       N       E                     dE             d eps       ncg     rms          rms(c)
DAV:  12    -0.789747582794E+02   -0.11352E-05   -0.30063E-06 12689   0.170E-02    0.137E-01
DAV:  13    -0.789747591643E+02   -0.88489E-06   -0.56633E-07  8932   0.868E-03    0.126E-01
DAV:  14    -0.789747595497E+02   -0.38541E-06   -0.20435E-07  6886   0.563E-03
   1 F= -.78974760E+02 E0= -.78971271E+02  d E =-.697760E-02

Electric field gradients (V/A^2)
---------------------------------------------------------------------
 ion       V_xx      V_yy      V_zz      V_xy      V_xz      V_yz
---------------------------------------------------------------------
   1       1.723     1.723    -3.446    -0.000     0.000     0.000
   2      62.851    62.851  -125.702     0.000     0.000    -0.000
```

For an error bar it is repeated in LAK, on a 15×15×10 mesh of k-points. Its settings, its last cycles and its gradients are:

```
ENCUT = 600
LASPH = True
EDIFF = 4e-07
ISMEAR = 0
SIGMA = 0.1
METAGGA = LAK
LEFG = True

       N       E                     dE             d eps       ncg     rms          rms(c)
DAV:   9     0.664421154177E+02    0.23200E-05   -0.38045E-06 13311   0.191E-02    0.126E-01
DAV:  10     0.664421091563E+02   -0.62615E-05   -0.29836E-06 11917   0.156E-02    0.256E-02
DAV:  11     0.664421090955E+02   -0.60778E-07   -0.11907E-07  8223   0.346E-03
   1 F= 0.66442109E+02 E0= 0.66445536E+02  d E =-.685310E-02

Electric field gradients (V/A^2)
---------------------------------------------------------------------
 ion       V_xx      V_yy      V_zz      V_xy      V_xz      V_yz
---------------------------------------------------------------------
   1      -0.785    -0.785     1.570    -0.000    -0.000     0.000
   2      81.441    81.441  -162.883     0.000    -0.000     0.000
```

At Nb1, atom 1 of the table, the tensor's principal values are 1.72, 1.72 and -3.45 V/Å². As 1 V/Å² is 10²⁰ V/m², Vzz = -0.345×10²¹ V/m², and η = |0.172 − (0.172)|/0.345 = 0.00. Its coupling is C_Q = eQVzz/h = 0.02418 × (-320) × (-0.345) = 2.666 MHz.

| Site | Atoms | Vzz (10²¹ V/m²) | η |
| --- | --- | --- | --- |
| Nb1 | 1 | -0.345 ± 0.502 | 0.00 ± <0.01 |

| Site | Nucleus | C_Q (MHz) | Lines with no applied or hyperfine field (MHz) |
| --- | --- | --- | --- |
| Nb1 | ⁹³Nb | +2.67 ± 3.88 | 0.11, 0.22, 0.33, 0.44 |

## Sr3Pt2, a competing phase

Within 0.02 Å its space group is R-3, and its cell of 15 atoms has these vectors in Å, which fix x, y and z: a₁ = (4.6410, 2.6795, 5.8786); a₂ = (-4.6410, 2.6795, 5.8786); a₃ = (0.0000, -5.3590, 5.8786). Each atom's number in VASP's tables for this cell (a supercell has its own), its site and its fractional coordinates are:

```
  1 Sr1   0.00000 0.00000 0.00000
  2 Sr2   0.79843 0.79843 0.79843
  3 Sr2   0.20157 0.20157 0.20157
  4 Sr3   0.84531 0.60695 0.32846
  5 Sr3   0.60696 0.32846 0.84531
  6 Sr3   0.32846 0.84531 0.60696
  7 Sr3   0.15469 0.39304 0.67154
  8 Sr3   0.39304 0.67153 0.15469
  9 Sr3   0.67153 0.15469 0.39304
 10 Pt1   0.58748 0.95864 0.15046
 11 Pt1   0.95864 0.15046 0.58748
 12 Pt1   0.15046 0.58748 0.95864
 13 Pt1   0.41252 0.04136 0.84954
 14 Pt1   0.04136 0.84954 0.41252
 15 Pt1   0.84954 0.41252 0.04136
```

| Site | Atoms in the cell | Neighbours (within 1.2 times either atom's nearest, as they are or scaled by covalent radii, with no atom but hydrogen between; a cation among anions lists only those) |
| --- | --- | --- |
| Sr1 | 1 | 6 Pt at 3.20 Å; 8 Sr at 3.55–3.65 Å |
| Sr2 | 2 | 6 Pt at 3.04–3.19 Å; 4 Sr at 3.55–3.72 Å; 6 Sr at 4.10–4.34 Å |
| Sr3 | 6 | 4 Pt at 3.11–3.17 Å; 1 Pt at 3.54 Å; 11 Sr at 3.65–4.34 Å |
| Pt1 | 6 | 1 Pt at 2.94 Å; 8 Sr at 3.04–3.54 Å |

The main run is in r²SCAN, on a 6×6×6 mesh of k-points. Its settings, its last cycles and its gradients are:

```
ENCUT = 600
LASPH = True
EDIFF = 3e-06
ISMEAR = 0
SIGMA = 0.1
METAGGA = R2SCAN
LEFG = True

       N       E                     dE             d eps       ncg     rms          rms(c)
DAV:   8    -0.499065758747E+03   -0.90303E-05   -0.67981E-06  6664   0.880E-03    0.461E-02
DAV:   9    -0.499065762260E+03   -0.35122E-05   -0.10766E-06  5558   0.429E-03    0.190E-02
DAV:  10    -0.499065764224E+03   -0.19640E-05   -0.29843E-07  5573   0.186E-03
   1 F= -.49906576E+03 E0= -.49905171E+03  d E =-.281014E-01

Electric field gradients (V/A^2)
---------------------------------------------------------------------
 ion       V_xx      V_yy      V_zz      V_xy      V_xz      V_yz
---------------------------------------------------------------------
   1     -13.736   -13.736    27.472    -0.000    -0.000    -0.000
   2     -27.260   -27.260    54.519     0.000     0.000    -0.000
   3     -27.260   -27.260    54.519     0.000     0.000    -0.000
   4       1.986    16.248   -18.234     8.440    16.323     7.047
   5       5.373    12.861   -18.234   -10.395    -2.058   -17.660
   6      19.992    -1.758   -18.234     1.955   -14.265    10.613
   7       1.986    16.248   -18.234     8.440    16.323     7.047
   8       5.373    12.861   -18.234   -10.395    -2.058   -17.660
   9      19.992    -1.758   -18.234     1.955   -14.265    10.613
  10      74.398    -2.002   -72.396    46.599   -77.661   116.040
  11     -23.258    95.654   -72.396     9.783   139.325     9.236
  12      57.454    14.942   -72.396   -56.382   -61.663  -125.277
  13      74.398    -2.002   -72.396    46.599   -77.661   116.040
  14     -23.258    95.654   -72.396     9.783   139.325     9.236
  15      57.454    14.942   -72.396   -56.382   -61.663  -125.277
```

For an error bar it is repeated in LAK, on a 6×6×6 mesh of k-points. Its settings, its last cycles and its gradients are:

```
ENCUT = 600
LASPH = True
EDIFF = 3e-06
ISMEAR = 0
SIGMA = 0.1
METAGGA = LAK
LEFG = True

       N       E                     dE             d eps       ncg     rms          rms(c)
DAV:  17     0.445145488443E+03   -0.23035E-04   -0.77109E-05 11816   0.342E-02    0.284E-01
DAV:  18     0.445145490800E+03    0.23569E-05   -0.41742E-05  8455   0.415E-02    0.133E-01
DAV:  19     0.445145489911E+03   -0.88916E-06   -0.34758E-06  6343   0.859E-03
   1 F= 0.44514549E+03 E0= 0.44515985E+03  d E =-.287126E-01

Electric field gradients (V/A^2)
---------------------------------------------------------------------
 ion       V_xx      V_yy      V_zz      V_xy      V_xz      V_yz
---------------------------------------------------------------------
   1     -12.001   -12.001    24.002    -0.000    -0.000    -0.000
   2     -23.218   -23.218    46.436     0.000     0.000    -0.000
   3     -23.218   -23.218    46.436     0.000     0.000    -0.000
   4       3.935    10.197   -14.132     3.056    13.757     7.024
   5       5.985     8.147   -14.132    -4.240    -0.795   -15.426
   6      11.278     2.854   -14.132     1.184   -12.962     8.402
   7       3.935    10.197   -14.132     3.056    13.757     7.024
   8       5.985     8.147   -14.132    -4.240    -0.795   -15.426
   9      11.278     2.854   -14.132     1.184   -12.962     8.402
  10      69.224    -1.139   -68.085    44.297   -75.162   117.770
  11     -21.911    89.996   -68.085     8.320   139.573     6.207
  12      54.814    13.271   -68.085   -52.617   -64.411  -123.977
  13      69.224    -1.139   -68.085    44.297   -75.162   117.770
  14     -21.911    89.996   -68.085     8.320   139.573     6.207
  15      54.814    13.271   -68.085   -52.617   -64.411  -123.977
```

At Sr2, atom 2 of the table, the tensor's principal values are -27.26, -27.26 and 54.52 V/Å². As 1 V/Å² is 10²⁰ V/m², Vzz = 5.452×10²¹ V/m², and η = |-2.726 − (-2.726)|/5.452 = 0.00. Its coupling is C_Q = eQVzz/h = 0.02418 × (305) × (5.452) = 40.207 MHz.

| Site | Atoms | Vzz (10²¹ V/m²) | η |
| --- | --- | --- | --- |
| Sr1 | 1 | +2.747 ± 0.347 | 0.00 ± <0.01 |
| Sr2 | 2 | +5.452 ± 0.808 | 0.00 ± <0.01 |
| Sr3 | 6 | -2.743 ± 0.516 | 0.81 ± 0.27 |

| Site | Nucleus | C_Q (MHz) | Lines with no applied or hyperfine field (MHz) |
| --- | --- | --- | --- |
| Sr1 | ⁸⁷Sr | +20.26 ± 2.56 | 0.84, 1.69, 2.53, 3.38 |
| Sr2 | ⁸⁷Sr | +40.2 ± 6.0 | 1.7, 3.4, 5.0, 6.7 |
| Sr3 | ⁸⁷Sr | -20.23 ± 3.80 | 2.66, 1.83, 2.21, 3.19 |

## Pictures

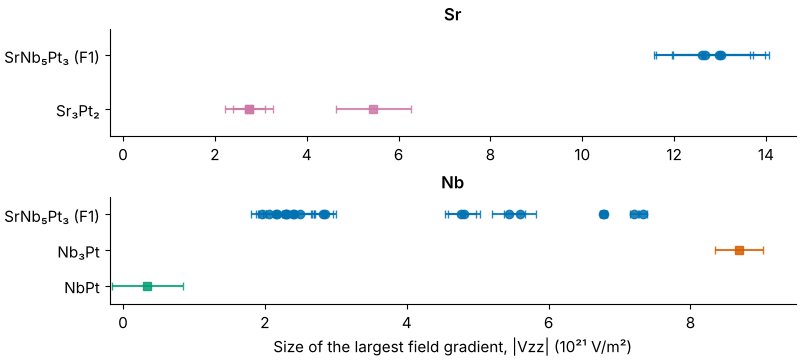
The size of the largest principal field gradient, |Vzz|, at each site of SrNb5Pt3 (F1), as circles, and of its competing phases, as squares, in VASP's r²SCAN. A bar is the change to LAK. Each element has its own scale.

## Wall times

Each is the whole time from the start to the converged result. Like runs can differ several times over from one machine to another.

```
VASP, r²SCAN, field gradients, SrNb5Pt3 (F1-1), 36 atoms, 600 eV, 7×6×3 k-points: 251.7 min on 16 virtual CPU cores (AMD EPYC)
VASP, LAK, field gradients, SrNb5Pt3 (F1-1), 36 atoms, 600 eV, 7×6×3 k-points: 234.9 min on 16 virtual CPU cores (AMD EPYC)
VASP, r²SCAN, field gradients, Nb3Pt, 8 atoms, 600 eV, 8×8×8 k-points: 1.0 min on 16 virtual CPU cores (AMD EPYC)
VASP, LAK, field gradients, Nb3Pt, 8 atoms, 600 eV, 8×8×8 k-points: 1.6 min on 16 virtual CPU cores (AMD EPYC)
VASP, r²SCAN, field gradients, NbPt, 2 atoms, 600 eV, 15×15×10 k-points: 0.73 min on 16 virtual CPU cores (AMD EPYC)
VASP, LAK, field gradients, NbPt, 2 atoms, 600 eV, 15×15×10 k-points: 0.60 min on 16 virtual CPU cores (AMD EPYC)
VASP, r²SCAN, field gradients, Sr3Pt2, 15 atoms, 600 eV, 6×6×6 k-points: 7.9 min on 16 virtual CPU cores (AMD EPYC)
VASP, LAK, field gradients, Sr3Pt2, 15 atoms, 600 eV, 6×6×6 k-points: 10.4 min on 16 virtual CPU cores (AMD EPYC)
```

Further known sources of error: the PAW files or their frozen cores.
